# Phonon polaritons: Mg5Zn4O2F14, polymorph F1

The nominal charges in Mg5Zn4O2F14 are Mg +2, Zn +2, O -2 and F -1.

The state of this polymorph that was run is F1-1.

The modes are from r²SCAN+rVV10, and the response to a field from r²SCAN, in our DFT code.

Light and a polar vibration of the same frequency mix into a phonon polariton. Its wave vector is k = 2πν√ε(ν), where ε(ν) is ε∞ plus each mode's S/(ν₀² − ν²). The strengths S follow from the Born charges and the modes, and are printed in the log of the infrared spectrum.

With ε∞ of 2.227, 2.420 and 2.348 along x, y and z, and without damping, these give the following. A dash marks a negative permittivity, at which no wave travels. Only the diagonal is used, which is approximate in a crystal of this low symmetry.

| cm⁻¹ | ε xx | ε yy | ε zz | k/2π along x, y, z's fields (cm⁻¹) |
| --- | --- | --- | --- | --- |
| 10.4 | 6.42 | 5.80 | 5.83 | 26 25 25 |
| 20.4 | 6.46 | 5.81 | 5.85 | 52 49 49 |
| 30.4 | 6.51 | 5.84 | 5.90 | 78 73 74 |
| 40.4 | 6.60 | 5.88 | 5.99 | 104 98 99 |
| 50.4 | 6.39 | 5.99 | 4.20 | 127 123 103 |
| 60.4 | 6.89 | 5.39 | 5.89 | 159 140 147 |
| 70.4 | 7.39 | 5.83 | 6.03 | 191 170 173 |
| 80.4 | 3.24 | 5.92 | 6.00 | 145 196 197 |
| 90.4 | 7.05 | 6.00 | 6.28 | 240 221 227 |
| 100.4 | 5.61 | 6.08 | 6.43 | 238 248 255 |
| 110.4 | 7.38 | 6.15 | 6.88 | 300 274 290 |
| 120.4 | 7.19 | 6.28 | 7.04 | 323 302 320 |
| 130.4 | 6.64 | 6.41 | 6.74 | 336 330 338 |
| 140.4 | 8.39 | 6.66 | 7.71 | 407 362 390 |
| 150.4 | 3.45 | 5.46 | 1.87 | 279 351 206 |
| 160.4 | 8.33 | 6.57 | 6.72 | 463 411 416 |
| 170.4 | 10.13 | 6.85 | 7.72 | 542 446 474 |
| 180.4 | 10.78 | 7.05 | 8.40 | 592 479 523 |
| 190.4 | 15.54 | 7.44 | 8.24 | 751 519 547 |
| 200.4 | 49.24 | 8.13 | 5.25 | 1406 571 459 |
| 210.4 | -6.11 | 8.53 | 9.61 | – 615 652 |
| 220.4 | 3.19 | 10.46 | 15.15 | 394 713 858 |
| 230.4 | 0.52 | 4.27 | -7.35 | 167 476 – |
| 240.4 | 7.25 | 5.38 | 10.77 | 647 558 789 |
| 250.4 | -11.42 | 7.96 | 99.41 | – 707 2497 |
| 260.4 | 18.63 | 9.52 | -5.15 | 1124 803 – |
| 270.4 | -5.34 | 12.12 | -6.46 | – 941 – |
| 280.4 | -4.16 | 1.38 | -9.21 | – 330 – |
| 290.4 | 1.72 | 15.23 | 2.81 | 381 1133 487 |
| 300.4 | 0.05 | 12.10 | -74.01 | 70 1045 – |
| 310.4 | 3.46 | 54.50 | 1.73 | 577 2291 408 |
| 320.4 | 4.43 | -119.12 | 3.05 | 675 – 559 |
| 330.4 | 5.50 | -4.59 | 4.24 | 775 – 680 |
| 340.4 | 6.80 | 1.32 | 4.81 | 888 391 747 |
| 350.4 | 9.59 | 4.42 | 7.53 | 1085 737 962 |
| 360.4 | 14.08 | 7.11 | 4.80 | 1352 961 790 |
| 370.4 | 17.04 | 10.49 | 5.36 | 1529 1199 858 |
| 380.4 | 14.90 | 16.55 | 5.82 | 1468 1548 918 |
| 390.4 | -10.24 | 37.16 | 8.86 | – 2380 1162 |
| 400.4 | -1.10 | -82.63 | 7.28 | – – 1080 |
| 410.4 | 14.58 | -0.76 | 15.23 | 1567 – 1602 |
| 420.4 | -10.43 | -3.06 | 15.99 | – – 1681 |
| 430.4 | -6.44 | -6.60 | -1.07 | – – – |
| 440.4 | -0.72 | -3.16 | 2.63 | – – 714 |
| 450.4 | 2.34 | -0.66 | 17.08 | 689 – 1862 |
| 460.4 | 6.84 | 2.23 | -644.25 | 1204 688 – |
| 470.4 | -16.25 | 8.98 | -11.72 | – 1410 – |
| 480.4 | -3.80 | -79.35 | -2.64 | – – – |
| 490.4 | 0.18 | -9.88 | 38.55 | 208 – 3045 |
| 500.4 | 12.25 | -5.41 | -7.70 | 1751 – – |
| 510.4 | -6.83 | -3.60 | -4.90 | – – – |
| 520.4 | -1.83 | -2.12 | -3.12 | – – – |
| 530.4 | -3.25 | -2.06 | -2.48 | – – – |
| 540.4 | 0.28 | -1.51 | -1.72 | 287 – – |
| 550.4 | -2.13 | -1.11 | -1.22 | – – – |
| 560.4 | -0.87 | -0.78 | 0.01 | – – 56 |
| 570.4 | -0.57 | -0.52 | -0.63 | – – – |
| 580.4 | -0.55 | -0.29 | -0.36 | – – – |
| 590.4 | 0.66 | -0.10 | -0.14 | 478 – – |
| 600.4 | -0.45 | 0.07 | 0.05 | – 156 134 |
| 610.4 | -0.04 | 0.21 | 0.21 | – 283 280 |
| 620.4 | 0.16 | 0.35 | 0.35 | 246 365 367 |
| 630.4 | 0.30 | 0.46 | 0.47 | 348 429 434 |
| 640.4 | 0.43 | 0.57 | 0.58 | 419 483 489 |
| 650.4 | 0.54 | 0.67 | 0.68 | 476 531 537 |
| 660.4 | 0.63 | 0.75 | 0.77 | 524 573 580 |
| 670.4 | 0.71 | 0.83 | 0.85 | 566 612 619 |
| 680.4 | 0.79 | 0.91 | 0.93 | 605 648 655 |
| 690.4 | 0.86 | 0.98 | 0.99 | 640 682 688 |
| 700.4 | 0.92 | 1.04 | 1.06 | 673 714 720 |
| 710.4 | 0.98 | 1.10 | 1.11 | 704 744 749 |
| 720.4 | 1.03 | 1.15 | 1.17 | 733 773 778 |
| 730.4 | 1.08 | 1.20 | 1.21 | 760 800 805 |
| 740.4 | 1.13 | 1.25 | 1.26 | 787 827 831 |
| 750.4 | 1.17 | 1.29 | 1.30 | 813 853 857 |
| 760.4 | 1.21 | 1.33 | 1.34 | 837 878 881 |

Where some of the whole tensor's principal values are negative and others positive the crystal is hyperbolic, and guides light on cones. These are the ranges over which the number of negative values stays the same, leaving out those narrower than 3 cm⁻¹:

| From (cm⁻¹) | To (cm⁻¹) | Signs |
| --- | --- | --- |
| 203 | 216 | one principal value negative |
| 229 | 236 | one principal value negative |
| 252 | 263 | one principal value negative |
| 269 | 274 | two negative |
| 274 | 279 | one principal value negative |
| 281 | 286 | one principal value negative |
| 300 | 305 | one principal value negative |
| 312 | 315 | one principal value negative |
| 320 | 334 | one principal value negative |
| 373 | 377 | one principal value negative |
| 388 | 393 | one principal value negative |
| 394 | 398 | one principal value negative |
| 398 | 401 | two negative |
| 402 | 410 | one principal value negative |
| 424 | 430 | all three negative |
| 430 | 435 | two negative |
| 438 | 443 | two negative |
| 443 | 447 | one principal value negative |
| 448 | 453 | one principal value negative |
| 460 | 466 | one principal value negative |
| 466 | 479 | two negative |
| 479 | 482 | all three negative |
| 482 | 491 | two negative |
| 492 | 503 | two negative |
| 503 | 522 | all three negative |
| 525 | 540 | all three negative |
| 542 | 548 | all three negative |
| 548 | 560 | all three negative |
| 561 | 575 | all three negative |
| 577 | 587 | all three negative |
| 587 | 592 | two negative |
| 593 | 596 | all three negative |
| 598 | 612 | one principal value negative |

A flat face binds a surface polariton near where ε rises through −1, and a small sphere resonates where it rises through −2. Taking each axis as if it were isotropic, and leaving out crossings that lie within 1 cm⁻¹ of a mode with strength along that axis:

| Axis | ε = −1 (cm⁻¹) | ε = −2 (cm⁻¹) |
| --- | --- | --- |
| x | 215, 230, 253, 276, 282, 364, 376, 392, 400, 415, 422, 440, 488, 522, 539, 560, 563, 578, 595 | 213, 230, 253, 274, 281, 364, 376, 392, 400, 415, 422, 437, 485, 520, 535, 546, 551, 593 |
| y | 229, 237, 280, 316, 335, 410, 449, 553 | 229, 280, 315, 334, 410, 445, 521, 531 |
| z | 150, 232, 266, 274, 283, 295, 303, 357, 364, 395, 430, 438, 455, 482, 555, 563 | 231, 262, 265, 273, 282, 295, 303, 357, 395, 430, 438, 455, 481, 536 |

With a break of under 0.5 cm⁻¹ taken as none, the widest band in which ε is under −1 is 466.0–487.5 cm⁻¹ along x, 479.1–521.4 cm⁻¹ along y and 491.5–555.0 cm⁻¹ along z. Such a band can end within 1 cm⁻¹ of a mode, and so at a crossing that the table leaves out.

Along y the end at 521.4 cm⁻¹ is only a weak mode's break. With breaks of under 2 cm⁻¹ passed over, as a little damping would close them, the band goes on to 553.4 cm⁻¹.

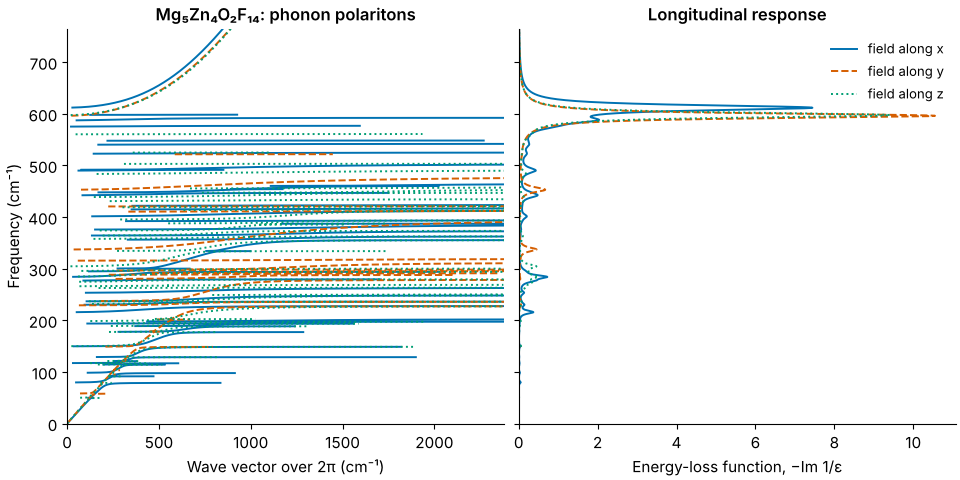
Left: the dispersion of light in polymorph F1 of Mg5Zn4O2F14, without damping, for a field along each Cartesian axis. No wave travels where a curve is missing. Right: the energy-loss function with the assumed widths, which peaks at the longitudinal frequencies.

The widest ranges over which it is hyperbolic without a break, on a grid with steps of 0.13 cm⁻¹, are 249–279, 482–503 and 460–479 cm⁻¹.
